# Permittivity and Born charges: TiBe2Se3O10, polymorph S1

The nominal charges in TiBe2Se3O10 are Ti +4, Be +2, Se +4 and O -2.

## The electrons' response

A steady field polarises the electrons while the nuclei stay where they are. Density-functional perturbation theory gives that response, local fields included, here in r²SCAN in our DFT code, starting from a mesh of 5×3×3 k-points. The cell is the one that was relaxed for the vibrations, in r²SCAN+rVV10, and the axes are its Cartesian ones. The gap in this run is 3.88 eV.

It printed the following, with the sites numbered from 0 in the order Be1, Be2, O1, O2, O3, O4, O5, O6, O7, O8, O9, O10, Ti1, Se1, Se2, Se3.

```
  ε∞ (high-frequency dielectric tensor):
        3.417235    -0.077463    -0.091870
       -0.077463     3.245487     0.047336
       -0.091870     0.047336     3.343714
  Born effective charges Z* (e; rows j = field, columns β = displacement):
    site 0:
         2.32489    0.19632   -0.05203
        -0.11900    2.32688   -0.21949
        -0.40194   -0.03107    1.69210
    site 1:
         2.06311    0.45571    0.04604
        -0.29677    1.81155    0.45959
        -0.22993   -0.20854    2.45590
    site 2:
        -1.71537   -0.98480   -0.04474
        -0.85526   -2.05888   -0.36504
        -0.52398   -0.77443   -1.39256
    site 3:
        -2.40816    1.24834   -0.64772
         0.75504   -1.82814   -0.02999
        -0.40774   -0.08975   -1.29940
    site 4:
        -1.16298    0.26280   -0.40858
         0.55845   -1.98962    0.86028
        -0.49988    0.27949   -2.45712
    site 5:
        -2.04286   -0.45145   -0.41777
        -0.38760   -1.12690   -0.06079
         0.23745    0.08512   -1.06840
    site 6:
        -1.72112   -0.22845    0.63752
         0.47310   -1.94756   -0.65148
         0.75640    0.02812   -1.59117
    site 7:
        -2.83037    0.14567   -1.71404
        -0.15629   -0.79787   -0.11311
        -1.37841    0.12249   -2.33661
    site 8:
        -1.08734    0.23346    0.34893
         0.58603   -1.50768   -0.75102
         0.94742   -1.24688   -2.59640
    site 9:
        -1.29160   -0.59312    0.54515
        -0.58413   -2.56274    0.86319
         0.51798    0.89144   -1.39963
    site 10:
        -2.03667    0.65681    0.63787
         0.39205   -1.83562   -0.48734
         0.26579   -0.03454   -1.26208
    site 11:
        -2.40248   -0.18015    1.82126
        -0.00959   -0.83188    0.08595
         0.96200    0.08427   -2.10925
    site 12:
         4.74431   -0.57875   -0.28115
         0.34274    3.64067   -0.55240
        -0.03966    0.07544    4.47114
    site 13:
         2.79319   -0.72819   -0.32869
        -0.34673    3.18218   -0.43023
        -0.34338   -0.50514    2.34320
    site 14:
         3.58182    0.93409   -0.61115
        -0.05794    2.16423    0.60281
        -0.18670    0.87120    4.15977
    site 15:
         3.19164   -0.38829    0.46911
        -0.29412    3.36137    0.78907
         0.32457    0.45277    2.39052
  Z* charge neutrality: 7.595e-3 e pre-enforcement
  solved inside a basis spanned on kpoints, on 6×4×4 k-points, taken by the longest dipole's decay: ε∞ is read to err by 1.3e-2, Z* by 9.5e-2 e
```

From the change between its meshes, our DFT code puts the error of ε∞ at 0.013 and that of the charges at 0.095 e.

The principal values of the electronic permittivity ε∞ are 3.214, 3.282 and 3.510, with a mean of 3.335. Their square roots, 1.793, 1.812 and 1.874, are the refractive indices well below the gap and above the vibrations.

## Born charges

A Born charge Z*(αβ) is the dipole along α that appears for each Å that the atom moves along β, which is also the force along β in a field along α. The charges have to sum to zero over the cell. Our DFT code's raw ones missed that by 0.0076 e, which it took off itself. The printed tensors come to the following in e, for one atom of each site:

| Site | Atoms | Mean | Principal values of the symmetric part |
| --- | --- | --- | --- |
| Be1 | 1 | 2.115 | 1.60 2.29 2.45 |
| Be2 | 1 | 2.110 | 1.76 2.08 2.49 |
| O1 | 1 | -1.722 | -3.06 -1.23 -0.88 |
| O2 | 1 | -1.845 | -3.24 -1.51 -0.78 |
| O3 | 1 | -1.870 | -3.04 -1.62 -0.96 |
| O4 | 1 | -1.413 | -2.21 -1.08 -0.95 |
| O5 | 1 | -1.753 | -2.52 -1.81 -0.93 |
| O6 | 1 | -1.988 | -4.15 -1.02 -0.80 |
| O7 | 1 | -1.730 | -3.44 -0.92 -0.83 |
| O8 | 1 | -1.751 | -3.33 -1.14 -0.78 |
| O9 | 1 | -1.711 | -2.66 -1.42 -1.05 |
| O10 | 1 | -1.781 | -3.66 -0.86 -0.83 |
| Ti1 | 1 | 4.285 | 3.56 4.48 4.82 |
| Se1 | 1 | 2.773 | 1.82 2.90 3.60 |
| Se2 | 1 | 3.302 | 1.76 3.67 4.48 |
| Se3 | 1 | 2.981 | 1.89 3.34 3.71 |

The mean Born charges are +2.11 on Be (nominally +2), -1.76 on O (nominally -2), +4.29 on Ti (nominally +4) and +3.02 on Se (nominally +4). A Born charge differs from the ion's own charge because electrons shift along the bonds as their lengths change. The nominal charges are only those assumed for the formula, and needn't be the ions' own.

## The lattice's part

In a slow field the ions move too, along the modes that were calculated for the vibrations at Γ. A mode with the mass-weighted eigenvector e has the dipole p(α) = Σ Z*(αβ) e(β)/√m, summed over the atoms, and adds 4π(e²/4πε₀) p(α) p(β)/(V ω²) to the permittivity, where e²/4πε₀ = 14.400 eV Å.

For the mode that adds most, at 605 cm⁻¹ (A), |p|² is 1.38779 e²/amu, ω² is 1.34605 eV/Å²/amu and V is 211.49 Å³. So it adds 4π × 14.400 × 1.38779/(211.49 × 1.34605) = 0.882 to the trace, or 0.294 to the mean. All the real modes that carry a dipole follow.

| cm⁻¹ | Symmetry | Dipole p (e/√amu) | Δε xx | yy | zz | yz | xz | xy | Mean |
| --- | --- | --- | --- | --- | --- | --- | --- | --- | --- |
| 86.4 | A | 0.0713 -0.0421 0.0517 | 0.159 | 0.055 | 0.083 | -0.068 | 0.115 | -0.094 | 0.099 |
| 111.8 | A | 0.0052 -0.0019 -0.0505 | 0.000 | 0.000 | 0.048 | 0.002 | -0.005 | 0.000 | 0.016 |
| 133.8 | A | -0.1620 0.0060 0.0193 | 0.342 | 0.000 | 0.005 | 0.002 | -0.041 | -0.013 | 0.116 |
| 139.1 | A | 0.0711 -0.0425 -0.0988 | 0.061 | 0.022 | 0.117 | 0.050 | -0.085 | -0.036 | 0.067 |
| 151.6 | A | 0.0095 -0.0223 -0.0726 | 0.001 | 0.005 | 0.053 | 0.016 | -0.007 | -0.002 | 0.020 |
| 154.1 | A | -0.0292 -0.0437 0.0997 | 0.008 | 0.019 | 0.097 | -0.043 | -0.029 | 0.012 | 0.041 |
| 178.7 | A | -0.0336 -0.0412 0.0846 | 0.008 | 0.012 | 0.052 | -0.025 | -0.021 | 0.010 | 0.024 |
| 204.7 | A | 0.2450 0.0855 -0.0497 | 0.333 | 0.041 | 0.014 | -0.024 | -0.068 | 0.116 | 0.129 |
| 213.6 | A | 0.0159 -0.0703 -0.0743 | 0.001 | 0.025 | 0.028 | 0.027 | -0.006 | -0.006 | 0.018 |
| 230.9 | A | -0.0489 0.0575 -0.0240 | 0.010 | 0.014 | 0.003 | -0.006 | 0.005 | -0.012 | 0.009 |
| 250.5 | A | 0.0521 -0.0615 0.0525 | 0.010 | 0.014 | 0.010 | -0.012 | 0.010 | -0.012 | 0.011 |
| 256.5 | A | -0.2471 0.1292 0.0024 | 0.216 | 0.059 | 0.000 | 0.001 | -0.002 | -0.113 | 0.092 |
| 266.5 | A | 0.0707 -0.0349 0.2685 | 0.016 | 0.004 | 0.236 | -0.031 | 0.062 | -0.008 | 0.086 |
| 267.5 | A | 0.0665 -0.0584 0.0895 | 0.014 | 0.011 | 0.026 | -0.017 | 0.019 | -0.013 | 0.017 |
| 294.2 | A | -0.3722 0.2808 0.0496 | 0.372 | 0.212 | 0.007 | 0.037 | -0.050 | -0.281 | 0.197 |
| 315.3 | A | -0.2047 -0.1282 -0.0492 | 0.098 | 0.038 | 0.006 | 0.015 | 0.024 | 0.061 | 0.047 |
| 327.5 | A | -0.4491 -0.0183 0.3181 | 0.437 | 0.001 | 0.220 | -0.013 | -0.310 | 0.018 | 0.219 |
| 341.9 | A | -0.4067 0.3822 0.1576 | 0.329 | 0.291 | 0.049 | 0.120 | -0.128 | -0.309 | 0.223 |
| 355.7 | A | 0.1249 0.1064 0.1806 | 0.029 | 0.021 | 0.060 | 0.035 | 0.041 | 0.024 | 0.036 |
| 373.6 | A | -0.0824 -0.0365 -0.0001 | 0.011 | 0.002 | 0.000 | 0.000 | 0.000 | 0.005 | 0.005 |
| 395.7 | A | -0.0195 -0.0436 -0.0710 | 0.001 | 0.003 | 0.007 | 0.005 | 0.002 | 0.001 | 0.004 |
| 423.3 | A | -0.1988 -0.1792 0.0144 | 0.051 | 0.042 | 0.000 | -0.003 | -0.004 | 0.046 | 0.031 |
| 432.8 | A | -0.0586 -0.0043 0.2793 | 0.004 | 0.000 | 0.097 | -0.002 | -0.020 | 0.000 | 0.034 |
| 451.0 | A | 0.2698 -0.5162 0.4205 | 0.083 | 0.305 | 0.202 | -0.248 | 0.130 | -0.159 | 0.197 |
| 459.6 | A | 0.1865 0.2836 0.4728 | 0.038 | 0.089 | 0.246 | 0.148 | 0.097 | 0.058 | 0.124 |
| 471.8 | A | -0.2290 0.2870 -0.2359 | 0.055 | 0.086 | 0.058 | -0.071 | 0.056 | -0.069 | 0.066 |
| 486.8 | A | 0.1009 0.1155 0.0859 | 0.010 | 0.013 | 0.007 | 0.010 | 0.009 | 0.011 | 0.010 |
| 529.8 | A | -0.7451 0.2433 0.2630 | 0.460 | 0.049 | 0.057 | 0.053 | -0.162 | -0.150 | 0.189 |
| 539.8 | A | -0.0558 -0.2476 -0.4168 | 0.002 | 0.049 | 0.139 | 0.082 | 0.019 | 0.011 | 0.063 |
| 592.2 | A | -0.1119 -0.5557 0.2400 | 0.008 | 0.205 | 0.038 | -0.088 | -0.018 | 0.041 | 0.084 |
| 605.0 | A | -1.0341 0.5499 0.1264 | 0.680 | 0.192 | 0.010 | 0.044 | -0.083 | -0.361 | 0.294 |
| 651.4 | A | -0.9028 -0.2860 -0.2080 | 0.447 | 0.045 | 0.024 | 0.033 | 0.103 | 0.142 | 0.172 |
| 665.8 | A | 0.0904 -0.1988 0.6673 | 0.004 | 0.021 | 0.234 | -0.070 | 0.032 | -0.009 | 0.086 |
| 693.6 | A | -0.1131 -0.3655 0.2528 | 0.006 | 0.065 | 0.031 | -0.045 | -0.014 | 0.020 | 0.034 |
| 698.1 | A | -0.3438 -0.9222 -0.3031 | 0.056 | 0.406 | 0.044 | 0.133 | 0.050 | 0.151 | 0.169 |
| 732.5 | A | -0.2058 0.3456 -0.4296 | 0.018 | 0.052 | 0.080 | -0.064 | 0.038 | -0.031 | 0.050 |
| 740.1 | A | 0.3791 0.2044 0.7760 | 0.061 | 0.018 | 0.256 | 0.067 | 0.125 | 0.033 | 0.112 |
| 763.5 | A | 0.3382 -0.0607 -0.9553 | 0.046 | 0.001 | 0.364 | 0.023 | -0.129 | -0.008 | 0.137 |
| 779.7 | A | -0.2813 -0.1855 -0.5325 | 0.030 | 0.013 | 0.109 | 0.038 | 0.057 | 0.020 | 0.051 |
| 795.0 | A | 0.7778 -0.0035 -0.2674 | 0.223 | 0.000 | 0.026 | 0.000 | -0.077 | -0.001 | 0.083 |
| 812.5 | A | 0.3362 -0.2815 0.1437 | 0.040 | 0.028 | 0.007 | -0.014 | 0.017 | -0.033 | 0.025 |
| 842.4 | A | -0.4130 -0.7838 -0.0148 | 0.056 | 0.201 | 0.000 | 0.004 | 0.002 | 0.106 | 0.086 |
| 898.2 | A | -0.0550 -0.0232 0.3021 | 0.001 | 0.000 | 0.026 | -0.002 | -0.005 | 0.000 | 0.009 |
| 926.4 | A | 0.4784 -0.2096 -0.5915 | 0.062 | 0.012 | 0.095 | 0.034 | -0.077 | -0.027 | 0.056 |
| 947.0 | A | 0.2659 0.5713 -0.3479 | 0.018 | 0.085 | 0.031 | -0.052 | -0.024 | 0.039 | 0.045 |

With ε∞, the static permittivity is:

```
 8.337  -0.897  -0.440
-0.897   6.071   0.130
-0.440   0.130   6.648
```

Its principal values are 5.76, 6.55 and 8.75, with a mean of 7.02, of which the lattice gives 52%. It is the value at fixed cell shape, harmonic and at 0 K.

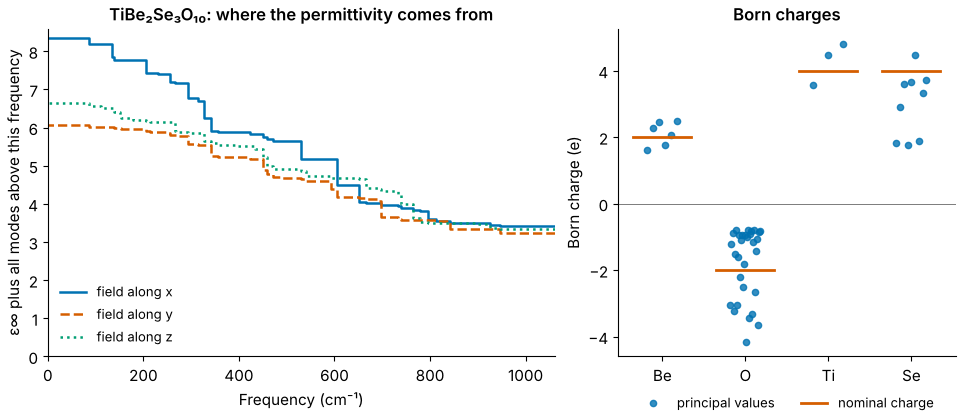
Left: the diagonal entries of the permittivity of polymorph S1 of TiBe2Se3O10, as ε∞ plus what each real polar mode adds, summed from the highest mode down, so that they reach the static values at zero frequency. Right: the three principal values of the Born charge of each site, by element.

## Longitudinal modes

A long longitudinal wave of polarisation carries its own field, which stiffens it. For a wave along the unit vector q, the dynamical matrix gains 4π(e²/4πε₀) (q·p)(q·p)′/(V q·ε∞·q) between any two polar modes. The table has the polar modes' frequencies in cm⁻¹, in order, without that field and for waves along each axis. A row needn't be one mode throughout, since the field mixes them.

| No field | q along x | q along y | q along z |
| --- | --- | --- | --- |
| 86.4 | 87.2 | 86.8 | 86.9 |
| 111.8 | 111.8 | 111.8 | 112.2 |
| 133.8 | 136.0 | 133.8 | 133.8 |
| 139.1 | 139.9 | 139.3 | 140.2 |
| 151.6 | 151.6 | 151.6 | 152.0 |
| 154.1 | 154.2 | 154.4 | 155.5 |
| 178.7 | 178.7 | 178.8 | 179.4 |
| 204.7 | 208.5 | 205.3 | 204.9 |
| 213.6 | 213.7 | 214.1 | 214.1 |
| 230.9 | 231.1 | 231.2 | 231.0 |
| 250.5 | 250.6 | 250.7 | 250.7 |
| 256.5 | 259.2 | 257.5 | 256.5 |
| 266.5 | 266.7 | 266.6 | 267.4 |
| 267.5 | 267.8 | 267.7 | 271.6 |
| 294.2 | 299.3 | 298.5 | 294.4 |
| 315.3 | 316.5 | 316.2 | 315.4 |
| 327.5 | 333.7 | 327.5 | 332.3 |
| 341.9 | 353.1 | 349.7 | 343.6 |
| 355.7 | 360.6 | 357.1 | 357.9 |
| 373.6 | 374.3 | 373.7 | 373.6 |
| 395.7 | 395.7 | 395.8 | 395.9 |
| 423.3 | 424.9 | 424.4 | 423.3 |
| 432.8 | 433.0 | 432.8 | 434.8 |
| 451.0 | 453.2 | 456.3 | 454.0 |
| 459.6 | 461.0 | 465.0 | 468.1 |
| 471.8 | 473.7 | 479.0 | 479.6 |
| 486.8 | 487.1 | 488.1 | 487.6 |
| 529.8 | 539.6 | 531.7 | 531.5 |
| 539.8 | 544.5 | 542.4 | 548.6 |
| 592.2 | 592.3 | 597.1 | 594.2 |
| 605.0 | 626.9 | 620.1 | 605.6 |
| 651.4 | 665.6 | 653.9 | 652.1 |
| 665.8 | 686.7 | 666.9 | 675.7 |
| 693.6 | 694.1 | 694.2 | 694.7 |
| 698.1 | 712.0 | 725.3 | 701.0 |
| 732.5 | 733.8 | 738.4 | 733.8 |
| 740.1 | 747.6 | 757.8 | 748.7 |
| 763.5 | 767.6 | 764.3 | 776.0 |
| 779.7 | 781.5 | 782.5 | 793.5 |
| 795.0 | 809.5 | 795.0 | 811.7 |
| 812.5 | 832.4 | 815.3 | 842.3 |
| 842.4 | 878.9 | 882.0 | 852.0 |
| 898.2 | 898.5 | 898.2 | 902.6 |
| 926.4 | 940.4 | 928.2 | 940.6 |
| 947.0 | 968.0 | 976.9 | 978.7 |

The Lyddane–Sachs–Teller relation checks the bookkeeping: the product of the squared frequencies with the field, over that without it, has to equal ε(0)/ε∞ along q. Along x the product is 2.440, and 8.337/3.417 = 2.440. Along y the product is 1.871, and 6.071/3.245 = 1.871. Along z the product is 1.988, and 6.648/3.344 = 1.988.

Over all directions the highest polar vibration reaches 1000 cm⁻¹, against 947 without the field.

## Error bars

The response was calculated again on the same structure in HSE06, from a mesh of 4×3×2, to see how much rests on the functional. That run printed:

```
  ε∞ (high-frequency dielectric tensor):
        3.246928    -0.067258    -0.093802
       -0.067258     3.108457     0.037771
       -0.093802     0.037771     3.176216
  Born effective charges Z* (e; rows j = field, columns β = displacement):
    site 0:
         2.31806    0.19578   -0.05074
        -0.12418    2.31442   -0.21773
        -0.39667   -0.02252    1.70385
    site 1:
         2.06986    0.44185    0.05080
        -0.29507    1.82313    0.43641
        -0.21734   -0.22381    2.42382
    site 2:
        -1.71379   -0.96510   -0.04372
        -0.84817   -2.07111   -0.36439
        -0.50697   -0.77440   -1.41329
    site 3:
        -2.39569    1.21555   -0.64355
         0.76510   -1.84393   -0.02806
        -0.40974   -0.07329   -1.31368
    site 4:
        -1.17458    0.25792   -0.40365
         0.54455   -1.99350    0.84722
        -0.49108    0.27551   -2.43454
    site 5:
        -2.05429   -0.45419   -0.42864
        -0.39030   -1.13081   -0.06466
         0.21147    0.06573   -1.08228
    site 6:
        -1.72522   -0.23412    0.63889
         0.44290   -1.93844   -0.61170
         0.75217    0.04478   -1.58318
    site 7:
        -2.79018    0.15638   -1.64627
        -0.14573   -0.82342   -0.10599
        -1.36971    0.12320   -2.35279
    site 8:
        -1.09371    0.24498    0.34197
         0.58100   -1.51608   -0.73189
         0.91561   -1.20275   -2.55336
    site 9:
        -1.32694   -0.60283    0.53615
        -0.60349   -2.60381    0.88100
         0.52864    0.92900   -1.45882
    site 10:
        -2.02928    0.63223    0.61173
         0.37961   -1.81581   -0.47497
         0.26058   -0.05306   -1.27952
    site 11:
        -2.36258   -0.15103    1.74410
        -0.02136   -0.86060    0.10602
         0.96249    0.07216   -2.10994
    site 12:
         4.77273   -0.53356   -0.29189
         0.37647    3.73217   -0.55528
        -0.07378    0.03509    4.54730
    site 13:
         2.81181   -0.68560   -0.29070
        -0.32183    3.16965   -0.43741
        -0.30907   -0.46417    2.38396
    site 14:
         3.50327    0.84737   -0.55343
        -0.05639    2.19520    0.57664
        -0.17178    0.84943    4.09225
    site 15:
         3.19055   -0.36561    0.42895
        -0.28311    3.36294    0.74480
         0.31519    0.41907    2.43021
  Z* charge neutrality: 4.310e-6 e pre-enforcement
```

Its mean ε∞ is 3.1772, and its Born charges differ from the first run's by at most 0.092 e.

The mean of ε∞ is 3.34 ± 0.02. Worked out again, it changes by 0.013 with ε∞ raised by the program's estimate of its error. With the field's response in HSE06 instead it is 3.18, which the error bar leaves out.

The mean static permittivity is 7.02 ± 0.16. Worked out again, it changes by 0.016 with every frequency raised by 0.18%, as the tests moved the first frozen mode, with its noise added in quadrature; by 0.149 with the Born charges raised by the program's estimate of their error; by 0.013 with ε∞ raised by the program's estimate of its error. In quadrature those give 0.150. With the field's response in HSE06 instead it is 6.86, which the error bar leaves out.

The error bars are numerical, and rounded up. They leave out the functional's own error, which is usually the larger, and all effects of temperature.

```
Our DFT code, r²SCAN, ε∞ and the Born charges: 16 atoms (P1 at rest), 5×3×3 k-points, 500 eV, 39 s on one NVIDIA H100 GPU
Our DFT code, HSE06, ε∞ and the Born charges: 16 atoms (P1 at rest), 4×3×2 k-points, 500 eV, 30 s on one NVIDIA H100 GPU
```

## Limits

The static value is harmonic, at 0 K and fixed cell shape, and leaves out any conduction by ions or electrons.
